# Thermoelectric transport: Ca3Cr2Ga2O3F18, polymorph S28

The bands are VASP's, in r²SCAN, with a Hubbard U where the polymorph has one.

The nominal charges in Ca3Cr2Ga2O3F18 are Ca +2, Cr +6, Ga +3, O -2 and F -1.

## Thermoelectric transport in Ca3Cr2Ga2O3F18 (S28)

The values are those of state S28, which stands for the polymorph. The bands, and any rates of scattering, are those of the calculation of the carriers.

### From the bands alone

The Seebeck coefficient S is the mean entropy that a carrier takes with it, over its charge. It depends on how the time between collisions changes with energy, and not on its size, so with few carriers, all of one kind, the bands nearly settle it. Rigid bands are filled to each doping. Two simple models show how much it hangs on the scattering: one time for all carriers, and a rate in proportion to the density of states, as sound waves give. σ/τ is the conductivity for each second of that one time. A mean S is tr(σS)/tr σ, in which each direction counts by its conductivity, so off-diagonal terms can put it outside the three entries shown. The second model's rate can turn the sign of S, which is that model's doing and no prediction. Where heat excites about as many carriers as the doping gives, electrons and holes cancel in S, which then hangs on the gap and on the ratio of their times.

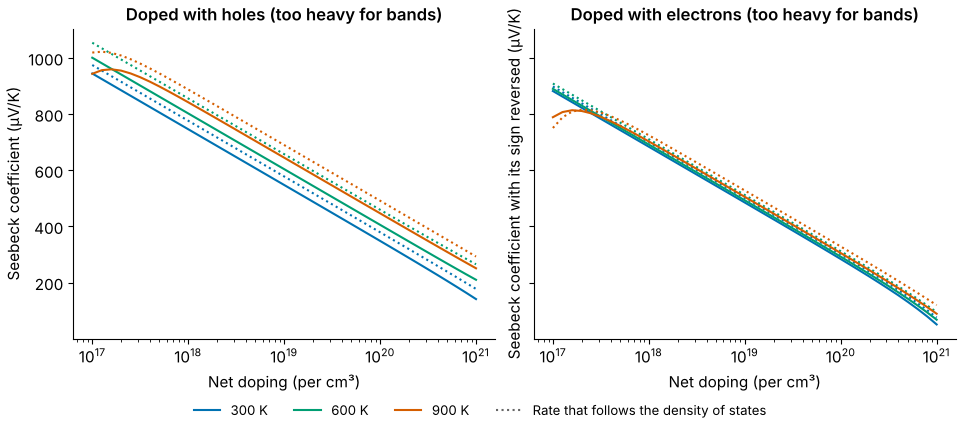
The Seebeck coefficient of Ca3Cr2Ga2O3F18 (S28) from its bands alone, for grains side by side. Solid lines give every carrier the same time between collisions, and dotted ones a rate of scattering in proportion to the density of states. Where the carriers are too heavy for bands, the values are only formal.

With holes, which are too heavy for band transport, so that these are formal values, BoltzTraP2's sums give the following, with S in μV/K:

| T (K) | Net doping per cm³ | Fermi level into the band (eV) | S xx | S yy | S zz | Mean S | Mean S in the second model | σ/τ (S/(m s)) |
| --- | --- | --- | --- | --- | --- | --- | --- | --- |
| 300 | 10¹⁷ | −0.266 | +930 | +1001 | +916 | +945 | +975 | 3.28×10¹² |
| 300 | 3×10¹⁷ | −0.237 | +836 | +906 | +821 | +850 | +880 | 9.84×10¹² |
| 300 | 10¹⁸ | −0.206 | +732 | +803 | +717 | +746 | +777 | 3.28×10¹³ |
| 300 | 3×10¹⁸ | −0.178 | +637 | +708 | +622 | +652 | +682 | 9.83×10¹³ |
| 300 | 10¹⁹ | −0.147 | +533 | +604 | +519 | +548 | +578 | 3.27×10¹⁴ |
| 300 | 3×10¹⁹ | −0.118 | +439 | +509 | +424 | +453 | +483 | 9.78×10¹⁴ |
| 300 | 10²⁰ | −0.087 | +334 | +404 | +319 | +349 | +379 | 3.22×10¹⁵ |
| 300 | 3×10²⁰ | −0.057 | +237 | +306 | +221 | +252 | +284 | 9.28×10¹⁵ |
| 300 | 10²¹ | −0.021 | +125 | +191 | +105 | +141 | +177 | 2.69×10¹⁶ |
| 600 | 10¹⁷ | −0.548 | +983 | +1046 | +940 | +1001 | +1054 | 2.07×10¹² |
| 600 | 3×10¹⁷ | −0.491 | +888 | +952 | +846 | +906 | +960 | 6.21×10¹² |
| 600 | 10¹⁸ | −0.429 | +785 | +848 | +742 | +803 | +856 | 2.07×10¹³ |
| 600 | 3×10¹⁸ | −0.372 | +690 | +753 | +647 | +708 | +761 | 6.21×10¹³ |
| 600 | 10¹⁹ | −0.310 | +586 | +650 | +543 | +604 | +658 | 2.07×10¹⁴ |
| 600 | 3×10¹⁹ | −0.253 | +492 | +555 | +448 | +510 | +563 | 6.19×10¹⁴ |
| 600 | 10²⁰ | −0.190 | +388 | +451 | +344 | +406 | +460 | 2.05×10¹⁵ |
| 600 | 3×10²⁰ | −0.131 | +293 | +356 | +247 | +312 | +366 | 6.02×10¹⁵ |
| 600 | 10²¹ | −0.061 | +191 | +253 | +136 | +210 | +265 | 1.87×10¹⁶ |
| 900 | 10¹⁷ | −0.831 | +911 | +912 | +929 | +944 | +1019 | 2.07×10¹² |
| 900 | 3×10¹⁷ | −0.749 | +904 | +965 | +868 | +935 | +984 | 5.72×10¹² |
| 900 | 10¹⁸ | −0.656 | +813 | +882 | +769 | +842 | +888 | 1.89×10¹³ |
| 900 | 3×10¹⁸ | −0.571 | +719 | +789 | +675 | +749 | +794 | 5.65×10¹³ |
| 900 | 10¹⁹ | −0.478 | +616 | +685 | +571 | +645 | +690 | 1.88×10¹⁴ |
| 900 | 3×10¹⁹ | −0.392 | +521 | +591 | +476 | +550 | +595 | 5.65×10¹⁴ |
| 900 | 10²⁰ | −0.298 | +417 | +487 | +372 | +447 | +492 | 1.88×10¹⁵ |
| 900 | 3×10²⁰ | −0.210 | +323 | +392 | +277 | +353 | +397 | 5.58×10¹⁵ |
| 900 | 10²¹ | −0.108 | +219 | +289 | +171 | +251 | +293 | 1.82×10¹⁶ |

With four different tenths of the k-points left out of the fit, the mean S at 300 K and 10¹⁹ holes per cm³ is +547.9, +547.8, +547.9 and +547.9.

With electrons, which are too heavy for band transport, so that these are formal values, BoltzTraP2's sums give the following, with S in μV/K:

| T (K) | Net doping per cm³ | Fermi level into the band (eV) | S xx | S yy | S zz | Mean S | Mean S in the second model | σ/τ (S/(m s)) |
| --- | --- | --- | --- | --- | --- | --- | --- | --- |
| 300 | 10¹⁷ | −0.258 | −883 | −884 | −902 | −882 | −898 | 5.71×10¹² |
| 300 | 3×10¹⁷ | −0.229 | −788 | −789 | −807 | −788 | −804 | 1.71×10¹³ |
| 300 | 10¹⁸ | −0.198 | −684 | −685 | −703 | −684 | −700 | 5.70×10¹³ |
| 300 | 3×10¹⁸ | −0.170 | −590 | −590 | −608 | −589 | −605 | 1.71×10¹⁴ |
| 300 | 10¹⁹ | −0.139 | −486 | −486 | −505 | −485 | −501 | 5.68×10¹⁴ |
| 300 | 3×10¹⁹ | −0.110 | −390 | −391 | −410 | −390 | −406 | 1.69×10¹⁵ |
| 300 | 10²⁰ | −0.078 | −285 | −285 | −305 | −284 | −301 | 5.50×10¹⁵ |
| 300 | 3×10²⁰ | −0.048 | −184 | −184 | −207 | −183 | −201 | 1.53×10¹⁶ |
| 300 | 10²¹ | −0.008 | −55 | −53 | −99 | −51 | −76 | 3.65×10¹⁶ |
| 600 | 10¹⁷ | −0.525 | −903 | −897 | −1000 | −890 | −909 | 2.76×10¹² |
| 600 | 3×10¹⁷ | −0.468 | −809 | −802 | −905 | −796 | −814 | 8.29×10¹² |
| 600 | 10¹⁸ | −0.406 | −705 | −698 | −802 | −692 | −711 | 2.76×10¹³ |
| 600 | 3×10¹⁸ | −0.349 | −610 | −603 | −707 | −597 | −616 | 8.29×10¹³ |
| 600 | 10¹⁹ | −0.286 | −506 | −500 | −603 | −493 | −512 | 2.76×10¹⁴ |
| 600 | 3×10¹⁹ | −0.229 | −411 | −404 | −509 | −398 | −417 | 8.21×10¹⁴ |
| 600 | 10²⁰ | −0.166 | −306 | −299 | −406 | −292 | −312 | 2.67×10¹⁵ |
| 600 | 3×10²⁰ | −0.105 | −208 | −200 | −314 | −192 | −213 | 7.43×10¹⁵ |
| 600 | 10²¹ | −0.029 | −89 | −80 | −219 | −68 | −95 | 1.83×10¹⁶ |
| 900 | 10¹⁷ | −0.793 | −256 | −487 | −714 | −789 | −751 | 1.93×10¹² |
| 900 | 3×10¹⁷ | −0.711 | −701 | −744 | −876 | −794 | −808 | 5.30×10¹² |
| 900 | 10¹⁸ | −0.618 | −722 | −720 | −809 | −703 | −725 | 1.75×10¹³ |
| 900 | 3×10¹⁸ | −0.533 | −640 | −634 | −718 | −609 | −632 | 5.23×10¹³ |
| 900 | 10¹⁹ | −0.440 | −537 | −531 | −614 | −506 | −528 | 1.74×10¹⁴ |
| 900 | 3×10¹⁹ | −0.354 | −443 | −436 | −519 | −410 | −433 | 5.18×10¹⁴ |
| 900 | 10²⁰ | −0.259 | −338 | −332 | −415 | −305 | −329 | 1.69×10¹⁵ |
| 900 | 3×10²⁰ | −0.169 | −242 | −235 | −319 | −207 | −231 | 4.73×10¹⁵ |
| 900 | 10²¹ | −0.058 | −135 | −128 | −210 | −89 | −120 | 1.21×10¹⁶ |

With four different tenths of the k-points left out of the fit, the mean S at 300 K and 10¹⁹ electrons per cm³ is −485.2, −485.3, −485.2 and −485.3.

### Limits

The error bar on a Seebeck coefficient from the bands alone is its largest change when a tenth of the k-points is left out of the fit. That covers the sampling alone, and not the functional or the model. U − J is 2.2 eV on Cr d, as fixed by matching HSE06's moment in this compound. The moments were started parallel, as in the lowest of the calculated orders, with a net 7 μB. The cell ended with 4.0 μB, so some have changed size or turned. That state is kept at every temperature. That parts the two spins' edges by 24 meV for holes and 449 meV for electrons. Once heat disorders the moments both spins would count alike, which can double a band's effective density of states and add up to (k/e) ln 2 to the size of its Seebeck coefficient. Any open shell's filling is the one in which the run settled, and wasn't compared with others. The calculation of the optics ended in another magnetic or orbital state of the same cell. So these Seebeck coefficients may be well off, which no error bar covers. No power factor is given. Moments that heat has disordered would scatter the carriers and change their bands, which this calculation leaves out. The holes are so heavy that they may hop, and the Seebeck coefficient of a band then doesn't apply. The electrons are so heavy that they may hop, and the Seebeck coefficient of a band then doesn't apply. The bands are taken as rigid, and as they are at 0 K. Whether the crystal can be doped so far, or survives these temperatures, isn't decided here.
